# Core-level photoemission: Sc2SnI8, polymorph F1

The nominal charges in Sc2SnI8 are Sc +3, Sn +2 and I -1.

A core electron's binding energy is the cost of taking it out, and has two parts. The first is the depth of its level in the ground state, which follows the electrostatic potential at the atom. The second is the energy that the other electrons gain as they screen the hole. The second's change between crystals can outweigh the first's, so both are calculated. What the hole adds to the depth is E(hole) − E(ground) + the level in that supercell + the images' correction, or in a metal less the Fermi level in place of that correction. Softer PAW files move the zero of all levels, so a supercell's level differs from that in the crystal's own cell.

The depths come from the crystal's own cell, in r²SCAN at a cutoff of 500 eV, on the structure that r²SCAN+rVV10 relaxed. They are repeated in LAK, a meta-GGA of another design, for an error bar. A level includes exchange and correlation, and feels the potential over its own shell, so its shifts differ from shell to shell, and from those of the electrostatic potential at the core. The holes are made one at a time in supercells, in the same functional at 450 eV with the atoms held, and with softer PAW files for the atoms that only screen. They are made on sites that are picked to differ in depth and in neighbours, and each other site takes the screening of the one that is most like it in both.

Every energy with a hole holds a constant of that atom's PAW file, so the sums below aren't binding energies, and only their differences between crystals or sites have meaning. Each crystal's energies are counted from its own valence top, or from its Fermi level if it has no gap. A spectrometer counts from the Fermi level, whose place in a gap depends on the sample, so a measurement would shift all of one insulator's lines together, and their spacings are the safer test. Spin–orbit partners, multiplets and satellites aren't calculated.

Ordering of polymorph F1: F1-1, P-1, 22 atoms, standing for orderings with 100% of the polymorph's weight at 300 K.

For reference, ScI3 and SnI2 are relaxed in the same way and put through the same calculation. They made up the lowest mixture of competing phases at 0 K in the learned potential of the structure search. DFT may favour another mixture, so a sample that split could hold other phases, with other spectra.

## Sc2SnI8, polymorph F1, ordering F1-1

Within 0.02 Å its space group is P-1, and its cell of 22 atoms has these vectors in Å, which fix x, y and z: a₁ = (7.3931, -0.0051, -0.0057); a₂ = (3.6633, 7.1509, 0.0045); a₃ = (3.6714, 1.9994, 16.3516). Each atom's number in VASP's tables for this cell (a supercell has its own), its site and its fractional coordinates are:

```
  1 Sc1   0.24970 0.55934 0.44091
  2 Sc2   0.24479 0.80041 0.19851
  3 Sc1   0.75030 0.44066 0.55909
  4 Sc2   0.75521 0.19959 0.80149
  5 Sn1   0.74369 0.92984 0.07496
  6 Sn1   0.25631 0.07016 0.92504
  7 I1    0.26392 0.14635 0.11448
  8 I2    0.80665 0.76775 0.47454
  9 I3    0.21906 0.69067 0.04914
 10 I4    0.27847 0.89426 0.34916
 11 I5    0.68543 0.59088 0.16362
 12 I6    0.80449 0.01440 0.22928
 13 I3    0.78094 0.30933 0.95086
 14 I7    0.69236 0.34215 0.41429
 15 I7    0.30764 0.65785 0.58571
 16 I5    0.31457 0.40912 0.83638
 17 I2    0.19335 0.23225 0.52546
 18 I6    0.19551 0.98560 0.77072
 19 I4    0.72153 0.10574 0.65084
 20 I8    0.78110 0.53553 0.71036
 21 I8    0.21890 0.46447 0.28964
 22 I1    0.73608 0.85365 0.88552
```

| Site | Atoms in the cell | Neighbours (within 1.2 times either atom's nearest, as they are or scaled by covalent radii, with no atom but hydrogen between; a cation among anions lists only those) |
| --- | --- | --- |
| Sc1 | 2 | 6 I at 2.88–2.91 Å |
| Sc2 | 2 | 6 I at 2.89–2.91 Å |
| Sn1 | 2 | 6 I at 2.99–3.41 Å |
| I1 | 2 | 1 Sc at 2.90 Å; 2 Sn at 3.14–3.39 Å |
| I2 | 2 | 2 Sc at 2.88–2.91 Å |
| I3 | 2 | 1 Sc at 2.91 Å; 2 Sn at 3.12–3.41 Å |
| I4 | 2 | 2 Sc at 2.89 Å |
| I5 | 2 | 1 Sc at 2.89 Å; 1 Sn at 2.99 Å |
| I6 | 2 | 1 Sc at 2.89 Å; 1 Sn at 2.99 Å |
| I7 | 2 | 2 Sc at 2.89–2.91 Å |
| I8 | 2 | 2 Sc at 2.89–2.89 Å |

The ground state in r²SCAN, on a 4×3×2 mesh, where the highest filled level is at 2.5891 and the lowest empty one at 4.5159 eV. Its core levels, by atom, are:

```
       N       E                     dE             d eps       ncg     rms          rms(c)
DAV:  11    -0.524021752083E+03    0.35384E-05   -0.27397E-06  2416   0.324E-02
   1 F= -.52402175E+03 E0= -.52402175E+03  d E =-.131063E-21

the core state eigenenergies are
   1-  1s  -4433.0296  2s   -480.6835  2p   -395.0843
   2-  1s  -4432.9669  2s   -480.6147  2p   -395.0160
   3-  1s  -4433.0296  2s   -480.6835  2p   -395.0843
   4-  1s  -4432.9669  2s   -480.6147  2p   -395.0160
   5-  1s -29118.2128  2s  -4414.9227  2p  -3968.7346  3s   -857.1033  3p   -710.0793
       3d   -483.8126  4s   -134.3173  4p    -89.4051
   6-  1s -29118.2128  2s  -4414.9227  2p  -3968.7346  3s   -857.1033  3p   -710.0793
       3d   -483.8126  4s   -134.3173  4p    -89.4051
   7-  1s -33095.4148  2s  -5133.7368  2p  -4613.3877  3s  -1041.2549  3p   -871.4468
       3d   -617.3638  4s   -181.1566  4p   -127.3793  4d    -48.3219
   8-  1s -33095.1942  2s  -5133.5207  2p  -4613.1710  3s  -1041.0447  3p   -871.2366
       3d   -617.1531  4s   -180.9558  4p   -127.1793  4d    -48.1253
   9-  1s -33095.4313  2s  -5133.7530  2p  -4613.4039  3s  -1041.2707  3p   -871.4626
       3d   -617.3796  4s   -181.1717  4p   -127.3943  4d    -48.3367
  10-  1s -33095.1895  2s  -5133.5166  2p  -4613.1668  3s  -1041.0418  3p   -871.2336
       3d   -617.1501  4s   -180.9548  4p   -127.1785  4d    -48.1252
  11-  1s -33095.2085  2s  -5133.5308  2p  -4613.1817  3s  -1041.0492  3p   -871.2411
       3d   -617.1581  4s   -180.9513  4p   -127.1740  4d    -48.1168
  12-  1s -33095.1957  2s  -5133.5183  2p  -4613.1691  3s  -1041.0370  3p   -871.2289
       3d   -617.1459  4s   -180.9398  4p   -127.1626  4d    -48.1056
  13-  1s -33095.4313  2s  -5133.7530  2p  -4613.4039  3s  -1041.2707  3p   -871.4626
       3d   -617.3796  4s   -181.1717  4p   -127.3943  4d    -48.3367
  14-  1s -33095.1971  2s  -5133.5234  2p  -4613.1737  3s  -1041.0469  3p   -871.2388
       3d   -617.1554  4s   -180.9572  4p   -127.1806  4d    -48.1264
  15-  1s -33095.1971  2s  -5133.5234  2p  -4613.1737  3s  -1041.0469  3p   -871.2388
       3d   -617.1554  4s   -180.9572  4p   -127.1806  4d    -48.1264
  16-  1s -33095.2085  2s  -5133.5308  2p  -4613.1817  3s  -1041.0492  3p   -871.2411
       3d   -617.1581  4s   -180.9513  4p   -127.1740  4d    -48.1168
  17-  1s -33095.1942  2s  -5133.5207  2p  -4613.1710  3s  -1041.0447  3p   -871.2366
       3d   -617.1531  4s   -180.9558  4p   -127.1793  4d    -48.1253
  18-  1s -33095.1957  2s  -5133.5183  2p  -4613.1691  3s  -1041.0370  3p   -871.2289
       3d   -617.1459  4s   -180.9398  4p   -127.1626  4d    -48.1056
  19-  1s -33095.1895  2s  -5133.5166  2p  -4613.1668  3s  -1041.0418  3p   -871.2336
       3d   -617.1501  4s   -180.9548  4p   -127.1785  4d    -48.1252
  20-  1s -33095.1921  2s  -5133.5194  2p  -4613.1696  3s  -1041.0448  3p   -871.2366
       3d   -617.1530  4s   -180.9581  4p   -127.1819  4d    -48.1286
  21-  1s -33095.1921  2s  -5133.5194  2p  -4613.1696  3s  -1041.0448  3p   -871.2366
       3d   -617.1530  4s   -180.9581  4p   -127.1819  4d    -48.1286
  22-  1s -33095.4148  2s  -5133.7368  2p  -4613.3877  3s  -1041.2549  3p   -871.4468
       3d   -617.3638  4s   -181.1566  4p   -127.3793  4d    -48.3219
```

The ground state in LAK, on a 4×3×2 mesh, where the highest filled level is at 2.8143 and the lowest empty one at 4.7925 eV. Its core levels, by atom, are:

```
       N       E                     dE             d eps       ncg     rms          rms(c)
DAV:  12     0.554132847670E+03    0.41016E-05   -0.14964E-06  2504   0.225E-02
   1 F= 0.55413285E+03 E0= 0.55413285E+03  d E =-.332541E-29

the core state eigenenergies are
   1-  1s  -4440.4894  2s   -484.1718  2p   -398.8170
   2-  1s  -4440.4266  2s   -484.1016  2p   -398.7473
   3-  1s  -4440.4894  2s   -484.1718  2p   -398.8170
   4-  1s  -4440.4266  2s   -484.1016  2p   -398.7473
   5-  1s -29140.0492  2s  -4426.9093  2p  -3981.7543  3s   -861.6040  3p   -714.6656
       3d   -488.8848  4s   -136.1607  4p    -91.1407
   6-  1s -29140.0492  2s  -4426.9093  2p  -3981.7543  3s   -861.6040  3p   -714.6656
       3d   -488.8848  4s   -136.1607  4p    -91.1407
   7-  1s -33119.6047  2s  -5147.2938  2p  -4628.1246  3s  -1046.5647  3p   -876.9281
       3d   -623.5376  4s   -183.7344  4p   -129.8584  4d    -50.3133
   8-  1s -33119.4452  2s  -5147.1350  2p  -4627.9657  3s  -1046.4065  3p   -876.7699
       3d   -623.3795  4s   -183.5762  4p   -129.6996  4d    -50.1542
   9-  1s -33119.6253  2s  -5147.3140  2p  -4628.1449  3s  -1046.5844  3p   -876.9479
       3d   -623.5574  4s   -183.7531  4p   -129.8770  4d    -50.3316
  10-  1s -33119.4404  2s  -5147.1308  2p  -4627.9615  3s  -1046.4035  3p   -876.7669
       3d   -623.3763  4s   -183.5751  4p   -129.6987  4d    -50.1539
  11-  1s -33119.4606  2s  -5147.1477  2p  -4627.9788  3s  -1046.4156  3p   -876.7791
       3d   -623.3888  4s   -183.5799  4p   -129.7032  4d    -50.1561
  12-  1s -33119.4447  2s  -5147.1321  2p  -4627.9632  3s  -1046.4006  3p   -876.7640
       3d   -623.3737  4s   -183.5658  4p   -129.6893  4d    -50.1425
  13-  1s -33119.6253  2s  -5147.3140  2p  -4628.1449  3s  -1046.5844  3p   -876.9479
       3d   -623.5574  4s   -183.7531  4p   -129.8770  4d    -50.3316
  14-  1s -33119.4482  2s  -5147.1377  2p  -4627.9685  3s  -1046.4088  3p   -876.7723
       3d   -623.3818  4s   -183.5777  4p   -129.7011  4d    -50.1554
  15-  1s -33119.4482  2s  -5147.1377  2p  -4627.9685  3s  -1046.4088  3p   -876.7723
       3d   -623.3818  4s   -183.5777  4p   -129.7011  4d    -50.1554
  16-  1s -33119.4606  2s  -5147.1477  2p  -4627.9788  3s  -1046.4156  3p   -876.7791
       3d   -623.3888  4s   -183.5799  4p   -129.7032  4d    -50.1561
  17-  1s -33119.4452  2s  -5147.1350  2p  -4627.9657  3s  -1046.4065  3p   -876.7699
       3d   -623.3795  4s   -183.5762  4p   -129.6996  4d    -50.1542
  18-  1s -33119.4447  2s  -5147.1321  2p  -4627.9632  3s  -1046.4006  3p   -876.7640
       3d   -623.3737  4s   -183.5658  4p   -129.6893  4d    -50.1425
  19-  1s -33119.4404  2s  -5147.1308  2p  -4627.9615  3s  -1046.4035  3p   -876.7669
       3d   -623.3763  4s   -183.5751  4p   -129.6987  4d    -50.1539
  20-  1s -33119.4420  2s  -5147.1326  2p  -4627.9632  3s  -1046.4054  3p   -876.7688
       3d   -623.3782  4s   -183.5773  4p   -129.7010  4d    -50.1562
  21-  1s -33119.4420  2s  -5147.1326  2p  -4627.9632  3s  -1046.4054  3p   -876.7688
       3d   -623.3782  4s   -183.5773  4p   -129.7010  4d    -50.1562
  22-  1s -33119.6047  2s  -5147.2938  2p  -4628.1246  3s  -1046.5647  3p   -876.9281
       3d   -623.5376  4s   -183.7344  4p   -129.8584  4d    -50.3133
```

A level's depth is the highest filled level less its own energy:

| Site | Shell | Depth in r²SCAN (eV) | Depth in LAK (eV) |
| --- | --- | --- | --- |
| Sc1 | 2p | 397.673 | 401.631 |
| Sc2 | 2p | 397.605 | 401.562 |
| Sn1 | 3d | 486.402 | 491.699 |
| I1 | 3d | 619.953 | 626.352 |
| I2 | 3d | 619.742 | 626.194 |
| I3 | 3d | 619.969 | 626.372 |
| I4 | 3d | 619.739 | 626.191 |
| I5 | 3d | 619.747 | 626.203 |
| I6 | 3d | 619.735 | 626.188 |
| I7 | 3d | 619.745 | 626.196 |
| I8 | 3d | 619.742 | 626.192 |

Its holes are made in a supercell of 66 atoms, in which a hole's images lie at least 13.2 Å away. The electron leaves the cell, whose charge a uniform background cancels.

The charge's images are screened by the electrons' permittivity, which r²SCAN gives, for independent particles and at zero frequency, as:

```
  frequency dependent      REAL DIELECTRIC FUNCTION (independent particle, no local field effects) density-density
     E(ev)        X           Y           Z          XY          YZ          ZX
  --------------------------------------------------------------------------------------------------------------
    0.000000    6.018531    5.477029    6.012641   -0.044868   -0.177502   -0.030050
```

With it, Ewald's sum for a point charge in this supercell gives 0.252 eV, which the images have taken off the hole's energy and is added back.

A hole in Sc2's 2p shell, on a 2×2×2 mesh. The settings with the hole are below, and then the last cycles without it and with it.

```
ENCUT = 450
LREAL = Auto
NBANDS = 256
ISMEAR = 0
SIGMA = 0.03
METAGGA = R2SCAN
ICORELEVEL = 2
CLNT = 1
CLN = 2
CLL = 1
CLZ = 1
NELECT = 492.0

       N       E                     dE             d eps       ncg     rms          rms(c)
DAV:   7    -0.154493044445E+04   -0.11345E-04   -0.10800E-03  5760   0.836E-02    0.580E-02
DAV:   8    -0.154493044653E+04   -0.20733E-05   -0.80561E-05  2432   0.546E-02
   1 F= -.15449304E+04 E0= -.15449304E+04  d E =-.186028E-35
the core state eigenenergies are
   1-  1s  -4433.1821  2s   -480.8507  2p   -395.2496

       N       E                     dE             d eps       ncg     rms          rms(c)
DAV:  79    -0.174917206593E+04    0.62461E-03   -0.34392E-03  5960   0.132E-01    0.579E-01
DAV:  80    -0.174917210913E+04   -0.43200E-04   -0.59053E-04  4424   0.601E-02
   1 F= -.17491721E+04 E0= -.17491721E+04  d E =-.652618E-15
```

VASP's list of core levels for the supercell without the hole has it at -395.2496 eV. So the hole adds (-1749.172) − (-1544.930) + (-395.250) + 0.252 = -599.239 eV to the level's depth.

A hole in Sn1's 3d shell, on a 2×2×2 mesh. The settings with the hole are below, and then the last cycles without it and with it.

```
ENCUT = 450
LREAL = Auto
NBANDS = 261
ISMEAR = 0
SIGMA = 0.03
NELECT = 502.0
METAGGA = R2SCAN
ICORELEVEL = 2
CLNT = 2
CLN = 3
CLL = 2
CLZ = 1

       N       E                     dE             d eps       ncg     rms          rms(c)
DAV:   5    -0.154248739088E+04   -0.46847E-03   -0.54547E-03  7880   0.228E-01    0.361E-01
DAV:   6    -0.154248733782E+04    0.53064E-04   -0.59470E-04  4368   0.760E-02
   1 F= -.15424873E+04 E0= -.15424873E+04  d E =-.424637E-41
the core state eigenenergies are
  13-  1s -29118.4978  2s  -4415.2049  2p  -3969.0172  3s   -857.3799  3p   -710.3559
       3d   -484.0898  4s   -134.5841  4p    -89.6714

       N       E                     dE             d eps       ncg     rms          rms(c)
DAV:  19    -0.179247021928E+04    0.13396E-03   -0.10149E-03  6128   0.936E-02    0.782E-02
DAV:  20    -0.179247024748E+04   -0.28196E-04   -0.33339E-04  3648   0.470E-02
   1 F= -.17924702E+04 E0= -.17924702E+04  d E =-.438724E-25
```

VASP's list of core levels for the supercell without the hole has it at -484.0898 eV. So the hole adds (-1792.470) − (-1542.487) + (-484.090) + 0.252 = -733.821 eV to the level's depth.

A hole in I3's 3d shell, on a 2×2×2 mesh. The settings with the hole are below, and then the last cycles without it and with it.

```
ENCUT = 450
LREAL = Auto
NBANDS = 256
ISMEAR = 0
SIGMA = 0.03
METAGGA = R2SCAN
ICORELEVEL = 2
CLNT = 3
CLN = 3
CLL = 2
CLZ = 1
NELECT = 492.0

       N       E                     dE             d eps       ncg     rms          rms(c)
DAV:   5    -0.154248765654E+04   -0.16222E-03   -0.43639E-03  7088   0.167E-01    0.386E-01
DAV:   6    -0.154248762071E+04    0.35834E-04   -0.41815E-04  3744   0.655E-02
   1 F= -.15424876E+04 E0= -.15424876E+04  d E =-.241570E-31
the core state eigenenergies are
  19-  1s -33095.7008  2s  -5134.0231  2p  -4613.6740  3s  -1041.5417  3p   -871.7336
       3d   -617.6506  4s   -181.4442  4p   -127.6670  4d    -48.6099

       N       E                     dE             d eps       ncg     rms          rms(c)
DAV:  20    -0.152619309302E+04    0.11862E-03   -0.81916E-04  5392   0.614E-02    0.208E-01
DAV:  21    -0.152619311381E+04   -0.20790E-04   -0.61284E-04  4224   0.461E-02
   1 F= -.15261931E+04 E0= -.15261931E+04  d E =-.962993E-22
```

VASP's list of core levels for the supercell without the hole has it at -617.6506 eV. So the hole adds (-1526.193) − (-1542.488) + (-617.651) + 0.252 = -601.104 eV to the level's depth.

A hole in I6's 3d shell, on a 2×2×2 mesh. The settings with the hole are below, and then the last cycles without it and with it.

```
ENCUT = 450
LREAL = Auto
NBANDS = 256
ISMEAR = 0
SIGMA = 0.03
METAGGA = R2SCAN
ICORELEVEL = 2
CLNT = 3
CLN = 3
CLL = 2
CLZ = 1
NELECT = 492.0

       N       E                     dE             d eps       ncg     rms          rms(c)
DAV:   5    -0.154248744528E+04   -0.16080E-03   -0.43067E-03  7112   0.166E-01    0.383E-01
DAV:   6    -0.154248740955E+04    0.35733E-04   -0.40689E-04  3712   0.651E-02
   1 F= -.15424874E+04 E0= -.15424874E+04  d E =-.308106E-32
the core state eigenenergies are
  19-  1s -33095.4658  2s  -5133.7892  2p  -4613.4399  3s  -1041.3090  3p   -871.5009
       3d   -617.4178  4s   -181.2137  4p   -127.4367  4d    -48.3803

       N       E                     dE             d eps       ncg     rms          rms(c)
DAV:  20    -0.152636091065E+04   -0.31642E-03   -0.21164E-04  2992   0.432E-02    0.824E-01
DAV:  21    -0.152636090691E+04    0.37385E-05   -0.12993E-04  2656   0.393E-02
   1 F= -.15263609E+04 E0= -.15263609E+04  d E =-.361555E-13
```

VASP's list of core levels for the supercell without the hole has it at -617.4178 eV. So the hole adds (-1526.361) − (-1542.487) + (-617.418) + 0.252 = -601.039 eV to the level's depth.

A hole in I7's 3d shell, on a 2×2×2 mesh. The settings with the hole are below, and then the last cycles without it and with it.

```
ENCUT = 450
LREAL = Auto
NBANDS = 256
ISMEAR = 0
SIGMA = 0.03
METAGGA = R2SCAN
ICORELEVEL = 2
CLNT = 3
CLN = 3
CLL = 2
CLZ = 1
NELECT = 492.0

       N       E                     dE             d eps       ncg     rms          rms(c)
DAV:   5    -0.154248842645E+04   -0.16346E-03   -0.42720E-03  7176   0.165E-01    0.383E-01
DAV:   6    -0.154248839315E+04    0.33295E-04   -0.45296E-04  3952   0.655E-02
   1 F= -.15424884E+04 E0= -.15424884E+04  d E =-.172884E-32
the core state eigenenergies are
  19-  1s -33095.4823  2s  -5133.8079  2p  -4613.4583  3s  -1041.3307  3p   -871.5226
       3d   -617.4392  4s   -181.2395  4p   -127.4628  4d    -48.4082

       N       E                     dE             d eps       ncg     rms          rms(c)
DAV:  20    -0.152619833530E+04    0.30466E-03   -0.12469E-03  5984   0.848E-02    0.261E-01
DAV:  21    -0.152619829140E+04    0.43902E-04   -0.60370E-04  4744   0.554E-02
   1 F= -.15261983E+04 E0= -.15261983E+04  d E =-.805395E-25
```

VASP's list of core levels for the supercell without the hole has it at -617.4392 eV. So the hole adds (-1526.198) − (-1542.488) + (-617.439) + 0.252 = -600.897 eV to the level's depth.

| Site | Depth (eV) | Hole taken from | What it adds (eV) | Sum (eV) |
| --- | --- | --- | --- | --- |
| Sc1 | 397.673 | Sc2 | -599.239 | -201.566 |
| Sc2 | 397.605 | Sc2 | -599.239 | -201.634 |
| Sn1 | 486.402 | Sn1 | -733.821 | -247.419 |
| I1 | 619.953 | I3 | -601.104 | 18.849 |
| I2 | 619.742 | I7 | -600.897 | 18.845 |
| I3 | 619.969 | I3 | -601.104 | 18.865 |
| I4 | 619.739 | I7 | -600.897 | 18.842 |
| I5 | 619.747 | I6 | -601.039 | 18.708 |
| I6 | 619.735 | I6 | -601.039 | 18.696 |
| I7 | 619.745 | I7 | -600.897 | 18.847 |
| I8 | 619.742 | I7 | -600.897 | 18.845 |

## ScI3, a competing phase

Within 0.02 Å its space group is R-3, and its cell of 8 atoms has these vectors in Å, which fix x, y and z: a₁ = (-7.1848, 0.0000, 0.0000); a₂ = (3.5924, -6.2223, 0.0000); a₃ = (3.5924, 2.0741, 6.8242). Each atom's number in VASP's tables for this cell (a supercell has its own), its site and its fractional coordinates are:

```
  1 Sc1   0.33289 0.16644 0.49933
  2 Sc1   0.66711 0.83356 0.50067
  3 I1    0.16387 0.23596 0.74485
  4 I1    0.49111 0.07209 0.25515
  5 I1    0.18305 0.41902 0.25515
  6 I1    0.83613 0.76404 0.25515
  7 I1    0.81695 0.58098 0.74485
  8 I1    0.50889 0.92791 0.74485
```

| Site | Atoms in the cell | Neighbours (within 1.2 times either atom's nearest, as they are or scaled by covalent radii, with no atom but hydrogen between; a cation among anions lists only those) |
| --- | --- | --- |
| Sc1 | 2 | 6 I at 2.88 Å |
| I1 | 6 | 2 Sc at 2.88 Å |

The ground state in r²SCAN, on a 5×4×4 mesh, where the highest filled level is at 2.3387 and the lowest empty one at 4.6910 eV. Its core levels, by atom, are:

```
       N       E                     dE             d eps       ncg     rms          rms(c)
DAV:   7    -0.186579124166E+03    0.12166E-05   -0.54391E-06  3264   0.406E-02
   1 F= -.18657912E+03 E0= -.18657912E+03  d E =-.550830E-13

the core state eigenenergies are
   1-  1s  -4432.7371  2s   -480.3931  2p   -394.7937
   2-  1s  -4432.7371  2s   -480.3931  2p   -394.7937
   3-  1s -33094.9734  2s  -5133.3010  2p  -4612.9511  3s  -1040.8269  3p   -871.0187
       3d   -616.9351  4s   -180.7412  4p   -126.9651  4d    -47.9121
   4-  1s -33094.9734  2s  -5133.3010  2p  -4612.9511  3s  -1040.8269  3p   -871.0187
       3d   -616.9351  4s   -180.7412  4p   -126.9651  4d    -47.9121
   5-  1s -33094.9734  2s  -5133.3010  2p  -4612.9511  3s  -1040.8269  3p   -871.0187
       3d   -616.9351  4s   -180.7412  4p   -126.9651  4d    -47.9121
   6-  1s -33094.9734  2s  -5133.3010  2p  -4612.9511  3s  -1040.8269  3p   -871.0187
       3d   -616.9351  4s   -180.7412  4p   -126.9651  4d    -47.9121
   7-  1s -33094.9734  2s  -5133.3010  2p  -4612.9511  3s  -1040.8269  3p   -871.0187
       3d   -616.9351  4s   -180.7412  4p   -126.9651  4d    -47.9121
   8-  1s -33094.9734  2s  -5133.3010  2p  -4612.9511  3s  -1040.8269  3p   -871.0187
       3d   -616.9351  4s   -180.7412  4p   -126.9651  4d    -47.9121
```

The ground state in LAK, on a 5×4×4 mesh, where the highest filled level is at 2.5197 and the lowest empty one at 4.9671 eV. Its core levels, by atom, are:

```
       N       E                     dE             d eps       ncg     rms          rms(c)
DAV:   9     0.183449994545E+03    0.30508E-06   -0.13938E-06  2592   0.250E-02
   1 F= 0.18344999E+03 E0= 0.18344999E+03  d E =-.127211E-26

the core state eigenenergies are
   1-  1s  -4440.1992  2s   -483.8830  2p   -398.5280
   2-  1s  -4440.1992  2s   -483.8830  2p   -398.5280
   3-  1s -33119.2183  2s  -5146.9095  2p  -4627.7400  3s  -1046.1833  3p   -876.5467
       3d   -623.1560  4s   -183.3570  4p   -129.4809  4d    -49.9367
   4-  1s -33119.2183  2s  -5146.9095  2p  -4627.7400  3s  -1046.1833  3p   -876.5467
       3d   -623.1560  4s   -183.3570  4p   -129.4808  4d    -49.9367
   5-  1s -33119.2183  2s  -5146.9095  2p  -4627.7400  3s  -1046.1833  3p   -876.5467
       3d   -623.1560  4s   -183.3570  4p   -129.4809  4d    -49.9367
   6-  1s -33119.2183  2s  -5146.9095  2p  -4627.7400  3s  -1046.1833  3p   -876.5467
       3d   -623.1560  4s   -183.3570  4p   -129.4809  4d    -49.9367
   7-  1s -33119.2183  2s  -5146.9095  2p  -4627.7400  3s  -1046.1833  3p   -876.5467
       3d   -623.1560  4s   -183.3570  4p   -129.4809  4d    -49.9367
   8-  1s -33119.2183  2s  -5146.9095  2p  -4627.7400  3s  -1046.1833  3p   -876.5467
       3d   -623.1560  4s   -183.3570  4p   -129.4808  4d    -49.9367
```

A level's depth is the highest filled level less its own energy:

| Site | Shell | Depth in r²SCAN (eV) | Depth in LAK (eV) |
| --- | --- | --- | --- |
| Sc1 | 2p | 397.132 | 401.048 |
| I1 | 3d | 619.274 | 625.676 |

Its holes are made in a supercell of 32 atoms, in which a hole's images lie at least 10.7 Å away. The electron leaves the cell, whose charge a uniform background cancels.

The charge's images are screened by the electrons' permittivity, which r²SCAN gives, for independent particles and at zero frequency, as:

```
  frequency dependent      REAL DIELECTRIC FUNCTION (independent particle, no local field effects) density-density
     E(ev)        X           Y           Z          XY          YZ          ZX
  --------------------------------------------------------------------------------------------------------------
    0.000000    5.548411    5.548411    5.220796    0.000833    0.000000   -0.000000
```

With it, Ewald's sum for a point charge in this supercell gives 0.355 eV, which the images have taken off the hole's energy and is added back.

A hole in Sc1's 2p shell, on a 2×2×2 mesh. The settings with the hole are below, and then the last cycles without it and with it.

```
ENCUT = 450
LREAL = Auto
NBANDS = 136
ISMEAR = 0
SIGMA = 0.03
METAGGA = R2SCAN
ICORELEVEL = 2
CLNT = 1
CLN = 2
CLL = 1
CLZ = 1
NELECT = 256.0

       N       E                     dE             d eps       ncg     rms          rms(c)
DAV:   6    -0.729071882420E+03   -0.79210E-05   -0.14685E-03  3248   0.166E-01    0.147E-01
DAV:   7    -0.729071892545E+03   -0.10125E-04   -0.14851E-04  1912   0.823E-02
   1 F= -.72907189E+03 E0= -.72907189E+03  d E =-.242627E-11
the core state eigenenergies are
   1-  1s  -4433.0144  2s   -480.6886  2p   -395.0871

       N       E                     dE             d eps       ncg     rms          rms(c)
DAV:  62    -0.933345801560E+03    0.62397E-03   -0.13839E-04  1976   0.792E-02    0.317E-01
DAV:  63    -0.933345773143E+03    0.28417E-04   -0.15626E-04  2000   0.406E-02
   1 F= -.93334577E+03 E0= -.93334577E+03  d E =-.666070E-12
```

VASP's list of core levels for the supercell without the hole has it at -395.0871 eV. So the hole adds (-933.346) − (-729.072) + (-395.087) + 0.355 = -599.006 eV to the level's depth.

A hole in I1's 3d shell, on a 2×2×2 mesh. The settings with the hole are below, and then the last cycles without it and with it.

```
ENCUT = 450
LREAL = Auto
NBANDS = 136
ISMEAR = 0
SIGMA = 0.03
METAGGA = R2SCAN
ICORELEVEL = 2
CLNT = 2
CLN = 3
CLL = 2
CLZ = 1
NELECT = 256.0

       N       E                     dE             d eps       ncg     rms          rms(c)
DAV:   6    -0.726629255306E+03   -0.40177E-04   -0.18793E-04  2104   0.601E-02    0.108E-01
DAV:   7    -0.726629270391E+03   -0.15085E-04   -0.65885E-05  1304   0.370E-02
   1 F= -.72662927E+03 E0= -.72662927E+03  d E =-.422491E-43
the core state eigenenergies are
   9-  1s -33095.3246  2s  -5133.6530  2p  -4613.3030  3s  -1041.1801  3p   -871.3720
       3d   -617.2882  4s   -181.0965  4p   -127.3207  4d    -48.2683

       N       E                     dE             d eps       ncg     rms          rms(c)
DAV:  13    -0.710574506997E+03   -0.20295E-04   -0.68426E-04  2632   0.768E-02    0.145E-01
DAV:  14    -0.710574497061E+03    0.99358E-05   -0.27805E-05  1312   0.267E-02
   1 F= -.71057450E+03 E0= -.71057450E+03  d E =-.655534E-21
```

VASP's list of core levels for the supercell without the hole has it at -617.2882 eV. So the hole adds (-710.574) − (-726.629) + (-617.288) + 0.355 = -600.878 eV to the level's depth.

| Site | Depth (eV) | Hole taken from | What it adds (eV) | Sum (eV) |
| --- | --- | --- | --- | --- |
| Sc1 | 397.132 | Sc1 | -599.006 | -201.873 |
| I1 | 619.274 | I1 | -600.878 | 18.396 |

## SnI2, a competing phase

This crystal would need a supercell of 330 atoms, which wasn't run.

## Shifts

The mean of Sc's sums in ScI3, weighted by atoms, is -201.873 eV. So Sc1's line lies at -201.566 − (-201.873) = +0.31 eV from it. The column without the hole is the same difference of the depths alone, and the error bar is how much that changes in LAK.

| Element | Reference | Mean of its sums (eV) |
| --- | --- | --- |
| Sc | ScI3 | -201.873 |
| Sn | F1-1 itself, for want of another | -247.419 |
| I | ScI3 | 18.396 |

| Line | Phase | Site | Atoms | Reference | Shift (eV) | That shell's level, without the hole (eV) | Own hole |
| --- | --- | --- | --- | --- | --- | --- | --- |
| Sc 2p | F1-1 | Sc1 | 2 | ScI3 | +0.31 ± 0.04 | +0.54 | no |
| Sc 2p | F1-1 | Sc2 | 2 | ScI3 | +0.24 ± 0.04 | +0.47 | yes |
| Sn 3d | F1-1 | Sn1 | 2 | none | no reference |  | yes |
| I 3d | F1-1 | I1 | 2 | ScI3 | +0.45 ± <0.01 | +0.68 | no |
| I 3d | F1-1 | I2 | 2 | ScI3 | +0.45 ± 0.05 | +0.47 | no |
| I 3d | F1-1 | I3 | 2 | ScI3 | +0.47 ± <0.01 | +0.69 | yes |
| I 3d | F1-1 | I4 | 2 | ScI3 | +0.45 ± 0.05 | +0.47 | no |
| I 3d | F1-1 | I5 | 2 | ScI3 | +0.31 ± 0.05 | +0.47 | no |
| I 3d | F1-1 | I6 | 2 | ScI3 | +0.30 ± 0.05 | +0.46 | yes |
| I 3d | F1-1 | I7 | 2 | ScI3 | +0.45 ± 0.05 | +0.47 | yes |
| I 3d | F1-1 | I8 | 2 | ScI3 | +0.45 ± 0.05 | +0.47 | no |

The spacing of two elements' lines needs no valence top, and no correction for images while both holes stay compact, so its change from a competing phase is the surer mark. Its error bar is how much the same change, taken from the depths alone, differs in LAK.

| Lines | Phase | Competing phase | Difference of the mean sums (eV) | The same in the competing phase (eV) | Change (eV) |
| --- | --- | --- | --- | --- | --- |
| I 3d − Sc 2p | F1-1 | ScI3 | 220.412 | 220.269 | +0.14 ± <0.01 |

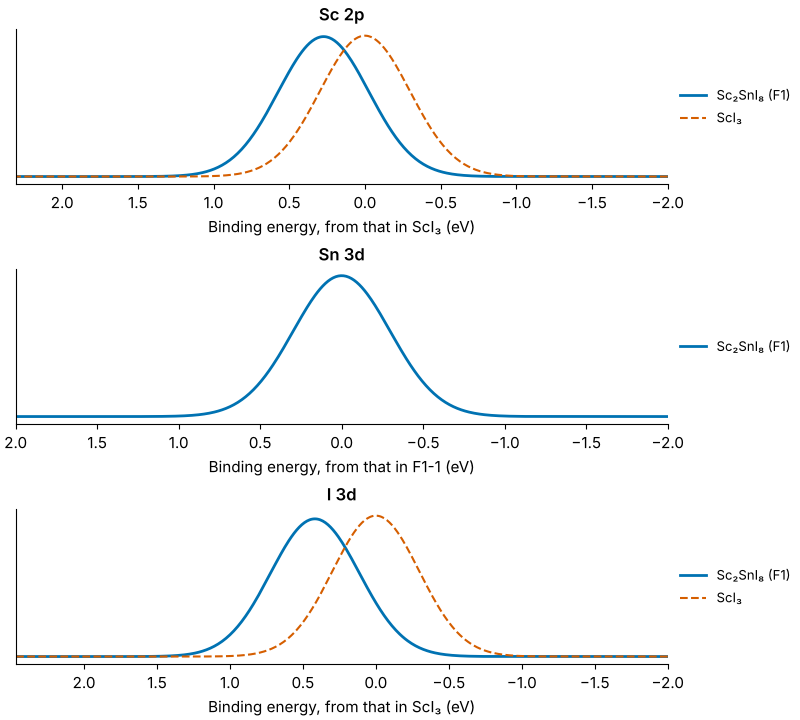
The core-level photoemission lines of Sc2SnI8 (F1) and of its competing phases, with a core hole, in r²SCAN. Each crystal's energies are counted from its own valence top, or Fermi level if it has no gap, so unless both are metals, an offset between two crystals' lines includes the difference between those zeros. Each panel's zero is the mean line of the phase that its axis names. No competing phase is drawn for Sn. Lines are drawn 0.7 eV wide, without spin–orbit partners or satellites.

## Wall times

Each is the whole time from the start to the converged result. Like runs can differ several times over from one machine to another.

```
VASP, r²SCAN, core levels, Sc2SnI8 (F1-1), 22 atoms, 500 eV, 4×3×2 k-points: 6.8 min on 16 virtual CPU cores (AMD EPYC)
VASP, LAK, core levels, Sc2SnI8 (F1-1), 22 atoms, 500 eV, 4×3×2 k-points: 6.3 min on 16 virtual CPU cores (Intel(R) Xeon(R) Processor)
VASP, r²SCAN, permittivity, Sc2SnI8 (F1-1), 22 atoms, 450 eV, 4×4×2 k-points: 34.3 min on 16 virtual CPU cores (AMD EPYC)
VASP, r²SCAN, ground state and a hole in Sc2's 2p, Sc2SnI8 (F1-1), 66 atoms, 450 eV, 2×2×2 k-points: 98.8 min on 16 virtual CPU cores (AMD EPYC)
VASP, r²SCAN, ground state and a hole in Sn1's 3d, Sc2SnI8 (F1-1), 66 atoms, 450 eV, 2×2×2 k-points: 62.2 min on 16 virtual CPU cores (Intel(R) Xeon(R) Processor)
VASP, r²SCAN, ground state and a hole in I3's 3d, Sc2SnI8 (F1-1), 66 atoms, 450 eV, 2×2×2 k-points: 61.1 min on 16 virtual CPU cores (Intel(R) Xeon(R) Processor)
VASP, r²SCAN, ground state and a hole in I6's 3d, Sc2SnI8 (F1-1), 66 atoms, 450 eV, 2×2×2 k-points: 33.4 min on 16 virtual CPU cores (AMD EPYC)
VASP, r²SCAN, ground state and a hole in I7's 3d, Sc2SnI8 (F1-1), 66 atoms, 450 eV, 2×2×2 k-points: 89.1 min on 16 virtual CPU cores (AMD EPYC)
VASP, r²SCAN, core levels, ScI3, 8 atoms, 500 eV, 5×4×4 k-points: 2.2 min on 16 virtual CPU cores (Intel(R) Xeon(R) Processor)
VASP, LAK, core levels, ScI3, 8 atoms, 500 eV, 5×4×4 k-points: 1.8 min on 16 virtual CPU cores (Intel(R) Xeon(R) Processor)
VASP, r²SCAN, permittivity, ScI3, 8 atoms, 450 eV, 5×5×4 k-points: 13.0 min on 16 virtual CPU cores (AMD EPYC)
VASP, r²SCAN, ground state and a hole in Sc1's 2p, ScI3, 32 atoms, 450 eV, 2×2×2 k-points: 17.2 min on 16 virtual CPU cores (Intel(R) Xeon(R) Processor)
VASP, r²SCAN, ground state and a hole in I1's 3d, ScI3, 32 atoms, 450 eV, 2×2×2 k-points: 5.5 min on 16 virtual CPU cores (AMD EPYC)
VASP, r²SCAN, core levels, SnI2, 30 atoms, 500 eV, 6×6×1 k-points: 76.3 min on 16 virtual CPU cores (Intel(R) Xeon(R) Processor)
VASP, LAK, core levels, SnI2, 30 atoms, 500 eV, 6×6×1 k-points: 135.0 min on 16 virtual CPU cores (Intel(R) Xeon(R) Processor)
```
